# Isotope shifts of the vibrations: GdMnSbO5, polymorph S2

The nominal charges in GdMnSbO5 are Gd +3, Mn +2, Sb +5 and O -2.

The modes are from r²SCAN+rVV10 with a Hubbard U of 3.2 eV on Gd and 3.65 eV on Mn, in our DFT code. The log of the vibrations tells of the spins and the U.

Changing an isotope changes the masses and leaves the force constants alone, so the shifts show which atoms each line belongs to. The dynamical matrix was built again from the force constants that were calculated for the vibrations at Γ, with each of the elements below in turn given another mass, and modes were paired by the overlap of their eigenvectors. A star marks a pair whose squared overlap is under 0.7, where the new mass mixes neighbouring modes and the shift means little. The masses are physical constants.

| Element | Usual mass (amu) | Substituted mass (amu) |
| --- | --- | --- |
| O | 15.999 | 17.999 |
| Sb | 121.760 | 122.904 |

| cm⁻¹ | Symmetry | O's share (%), and shift with ¹⁸O (cm⁻¹) | Sb's share (%), and shift with ¹²³Sb (cm⁻¹) |
| --- | --- | --- | --- |
| 80.3 | A1 | 4, -0.22 | 6, -0.02 |
| 82.5 | A2 | 16, -0.83 | 15, -0.06 |
| 90.2 | A2 | 9, -0.53 | 8, -0.03 |
| 91.4 | B1 | 16, -0.89 | 16, -0.07 |
| 93.3 | A1 | 18, -1.01 | 47, -0.21 |
| 104.2 | B2 | 25, -1.68 | 3, -0.01 |
| 105.7 | A2 | 39, -2.52 | 33, -0.16 |
| 111.6 | B2 | 8, -0.47 | 12, -0.06 |
| 114.9 | A1 | 3, -0.21 | 1, -0.01 |
| 119.2 | B1 | 6, -0.46 | 15, -0.08 |
| 126.1 | A1 | 24, -1.85 | 38, -0.22 |
| 126.2 | B1 | 8, -0.61 | 15, -0.09 |
| 146.1 | B1 | 13, -1.14 | 11, -0.08 |
| 147.1 | A2 | 26, -2.44 | 7, -0.05 |
| 154.2 | B2 | 9, -0.93 | 23, -0.17 |
| 154.8 | A2 | 7, -0.71 | 14, -0.10 |
| 160.2 | A1 | 11, -1.10 | 27, -0.20 |
| 161.0 | A2 | 33, -2.94 | 32, -0.24 |
| 161.6 | B2 | 21, -2.13 | 15, -0.11 |
| 167.0 | B1 | 13, -1.36 | 41, -0.32 |
| 179.9 | B1 | 23, -2.55 | 69, -0.58 |
| 188.0 | A1 | 21, -2.55 | 23, -0.20 |
| 191.1 | B2 | 41, -4.59 | 16, -0.14 |
| 193.0 | B1 | 9, -1.06 | 1, -0.01 |
| 198.9 | A1 | 14, -1.85 | 10, -0.09 |
| 202.5 | A2 | 35, -4.19 | 14, -0.13 |
| 204.3 | B2 | 30, -4.44 | 9, -0.09 |
| 216.0 | B2 | 42, -4.81 | 27, -0.28 |
| 216.6 | A1 | 61, -7.89 | 10, -0.11 |
| 218.8 | A2 | 33, -4.57 | 21, -0.21 |
| 238.1 | B1 | 38, -7.05 | 8, -0.09 |
| 242.3 | A2 | 36, -5.35 | 22, -0.25 |
| 246.7 | B1 | 49, -5.60 | 43, -0.49 |
| 250.9 | B2 | 42, -5.92 | 18, -0.21 |
| 255.4 | A1 | 42, -6.06 | 29, -0.35 |
| 262.8 | B2 | 26, -4.29 | 50, -0.62 |
| 264.3 | A2 | 71, -11.07 | 7, -0.09 |
| 278.8 | A1 | 82, -12.77 | 7, -0.09 |
| 281.7 | B2 | 44, -7.48 | 18, -0.23 |
| 286.1 | A2 | 63, -10.33 | 29, -0.39 |
| 290.5 | B1 | 86, -13.85 | 2, -0.03 |
| 294.8 | A2 | 33, -4.96 | 15, -0.21 |
| 299.5 | B1 | 94, -15.92 | 3, -0.05 |
| 303.5 | A1 | 90, -15.55 | 7, -0.10 |
| 312.3 | B2 | 86, -14.93 | 5, -0.07 |
| 321.5 | A1 | 87, -16.04 | 8, -0.12 |
| 325.5 | B1 | 94, -17.45 | 3, -0.04 |
| 332.2 | A1 | 95, -18.03 | 1, -0.02 |
| 336.3 | A2 | 90, -17.33 | 9, -0.13 |
| 340.1 | B2 | 79, -15.37 | 19, -0.30 |
| 345.4 | B2 | 87, -16.75 | 5, -0.08 |
| 350.5 | B1 | 95, -18.98 | 4, -0.07 |
| 351.5 | A2 | 73, -14.60 | 20, -0.32 |
| 361.3 | A1 | 74, -15.24 | 23, -0.39 |
| 383.7 | A2 | 91, -19.70 | 8, -0.15 |
| 385.1 | B2 | 94, -20.70 | 5, -0.09 |
| 388.7 | B1 | 90, -19.90 | 6, -0.11 |
| 398.1 | A1 | 88, -19.88 | 8, -0.14 |
| 399.1 | B1 | 92, -20.92 | 2, -0.04 |
| 416.5 | A1 | 95, -22.53 | 2, -0.04 |
| 425.8 | A2 | 87, -21.27 | 11, -0.22 |
| 436.7 | B2 | 84, -21.14 | 15, -0.30 |
| 451.2 | B2 | 91, -23.21 | 7, -0.16 |
| 455.7 | B1 | 94, -24.40 | 3, -0.07 |
| 460.0 | A2 | 89, -23.11 | 9, -0.18 |
| 466.3 | B2 | 94, -24.92 | 4, -0.08 |
| 474.2 | A1 | 93, -25.23 | 5, -0.10 |
| 479.0 | A2 | 91, -24.64 | 8, -0.17 |
| 495.2 | A1 | 98, -27.76 | 1, -0.02 |
| 495.4 | B1 | 98, -27.63 | 1, -0.02 |
| 505.6 | B1 | 92, -26.67 | 6, -0.13 |
| 538.8 | A2 | 98, -30.33 | 1, -0.02 |
| 538.8 | A1 | 96, -29.55 | 3, -0.08 |
| 548.2 | B2 | 98, -30.85 | 1, -0.03 |
| 554.2 | A2 | 95, -30.04 | 4, -0.11 |
| 563.0 | B2 | 98, -31.68 | 1, -0.03 |
| 579.0 | B2 | 97, -31.95 | 2, -0.05 |
| 582.8 | B1 | 94, -31.10 | 6, -0.17 |
| 589.6 | A2 | 97, -32.76 | 2, -0.05 |
| 604.7 | A1 | 93, -32.17 | 7, -0.19 |
| 608.7 | B1 | 98, -33.99 | 0, 0.00 |
| 619.8 | A1 | 95, -33.73 | 4, -0.12 |
| 621.7 | A2 | 93, -32.75 | 7, -0.21 |
| 625.1 | B2 | 90, -32.02 | 10, -0.28 |
| 640.2 | A2 | 95, -34.76 | 4, -0.13 |
| 645.5 | B2 | 94, -34.42 | 6, -0.19 |
| 651.1 | A1 | 97, -36.09 | 3, -0.08 |
| 651.4 | B1 | 95, -35.32 | 5, -0.15 |
| 673.0 | B1 | 97, -37.28 | 2, -0.05 |
| 697.9 | A1 | 98, -39.06 | 2, -0.06 |
| 705.6 | B1 | 89, -35.71 | 10, -0.34 |
| 711.9 | B2 | 99, -40.27 | 1, -0.02 |
| 716.3 | A2 | 99, -40.53 | 0, -0.01 |

For a small change of mass, or a mode that the element dominates, and unless the mode mixes with a near one of its own symmetry, a shift is close to ω[√(1 − s(1 − m/m′)) − 1], where m and m′ are the two masses and s is the element's share of the kinetic energy. That is exact for a diatomic molecule, and for any mode to first order in the change of mass. For the mode at 716 cm⁻¹ (A2) with ¹⁸O that is 716.3 × [√(1 − 0.990 × 0.1111) − 1] = -40.54 cm⁻¹, against -40.53 from the whole matrix. The shifts are harmonic, and leave out the change of volume and the disorder of a mixture of isotopes.

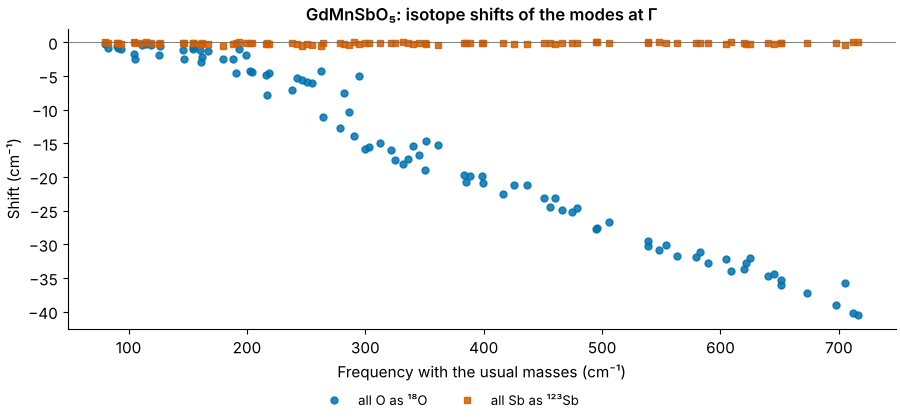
How far each real mode at Γ of polymorph S2 of GdMnSbO5 moves when all atoms of one element are given another isotope's mass.
